# The orderings of Sn4B6Pb5O18 on framework F3

The nominal charges in Sn4B6Pb5O18 are Sn +2, B +3, Pb +2 and O -2. This lists ways in which its elements can be arranged on one framework, each relaxed, atoms and cell together. These energies come from a learned interatomic potential, not from DFT, and are for static structures at zero pressure.

Framework F3 was taken from state S118. In its cell of 33 atoms, Sn and Pb share sites, which gives 126 arrangements. With the shared sites taken as alike it has space group C2, and 2 symmetry operations map the cell on itself. Symmetry leaves 66 distinct ones, and all were relaxed.

The mean cell, in Å and degrees: a 4.705, b 9.561, c 12.250, α 103.7, β 100.9, γ 90.0
Its other atoms, in fractional coordinates:
B 0.725 0.388 0.554
B 0.171 0.612 0.457
B 0.850 0.886 0.812
B 0.397 0.297 0.892
B 0.506 0.704 0.118
B 0.051 0.116 0.200
O 0.908 0.447 0.653
O 0.255 0.550 0.358
O 0.915 0.791 0.720
O 0.710 0.013 0.813
O 0.681 0.699 0.218
O 0.909 0.992 0.203
O 0.910 0.856 0.919
O 0.476 0.306 0.792
O 0.211 0.723 0.117
O 0.583 0.690 0.016
O 0.346 0.687 0.558
O 0.876 0.610 0.459
O 0.210 0.212 0.290
O 0.003 0.144 0.092
O 0.429 0.391 0.553
O 0.799 0.313 0.453
O 0.574 0.304 0.994
O 0.103 0.279 0.892
The shared sites:
1 0.088 0.816 0.279
2 0.819 0.186 0.731
3 0.613 0.006 0.004
4 0.725 0.812 0.551
5 0.956 0.644 0.943
6 0.634 0.445 0.309
7 0.025 0.361 0.069
8 0.185 0.188 0.458
9 0.333 0.554 0.703

Each line gives the elements on the shared sites in that order, the space group before relaxing if it isn't P1, the number of arrangements that symmetry makes the same as this one, the relaxed volume in Å³/atom, and the energy in meV per atom above the lowest state of Sn4B6Pb5O18 that the search found. 

Sn Pb Pb Pb Sn Pb Sn Sn Pb, ×2, 15.80, +10.6
Pb Pb Sn Sn Sn Pb Pb Pb Sn, ×2, 16.10, +33.4
Sn Sn Pb Sn Pb Pb Sn Pb Pb, ×2, 15.71, +12.3
Sn Pb Pb Sn Pb Sn Pb Pb Sn, ×2, 15.55, +24.5
Sn Sn Pb Pb Pb Sn Pb Pb Sn, C2, ×1, 15.57, +18.5
Pb Pb Sn Sn Pb Pb Sn Pb Sn, ×2, 16.09, +30.2
Pb Pb Pb Sn Pb Sn Pb Sn Sn, C2, ×1, 15.85, +31.4
Pb Sn Sn Pb Pb Pb Sn Pb Sn, ×2, 16.02, +31.0
Pb Pb Sn Sn Pb Pb Pb Sn Sn, ×2, 15.73, +30.6
Pb Pb Pb Sn Pb Sn Sn Pb Sn, ×2, 15.74, +29.4
Sn Sn Pb Sn Pb Pb Pb Sn Pb, C2, ×1, 15.54, +13.1
Sn Pb Sn Pb Pb Sn Sn Pb Pb, ×2, 16.00, +34.6
Sn Sn Sn Pb Pb Pb Pb Pb Sn, ×2, 15.75, +29.2
Sn Pb Sn Sn Pb Pb Pb Pb Sn, ×2, 15.83, +31.7
Pb Sn Pb Sn Pb Pb Sn Pb Sn, ×2, 15.87, +16.1
Pb Pb Sn Sn Pb Pb Sn Sn Pb, ×2, 16.14, +21.0
Sn Pb Pb Pb Pb Pb Sn Sn Sn, ×2, 15.75, +17.5
Sn Pb Sn Sn Pb Pb Sn Pb Pb, ×2, 15.96, +24.0
Sn Pb Pb Sn Pb Sn Pb Sn Pb, ×2, 15.77, +19.2
Sn Sn Sn Pb Pb Pb Sn Pb Pb, ×2, 15.86, +26.4
Sn Pb Sn Pb Pb Sn Pb Pb Sn, ×2, 15.76, +38.5
Sn Pb Sn Sn Pb Pb Pb Sn Pb, ×2, 15.79, +24.1
Sn Sn Pb Pb Pb Sn Sn Pb Pb, ×2, 15.75, +19.2
Sn Pb Pb Sn Pb Sn Sn Pb Pb, ×2, 15.75, +20.2
Sn Sn Pb Sn Pb Pb Pb Pb Sn, ×2, 15.56, +15.5
Pb Pb Sn Pb Pb Sn Sn Pb Sn, ×2, 16.00, +44.2
Pb Pb Pb Sn Pb Sn Sn Sn Pb, ×2, 15.85, +19.9
Pb Pb Sn Sn Sn Pb Sn Pb Pb, ×2, 16.10, +22.6
Pb Pb Pb Pb Sn Pb Sn Sn Sn, ×2, 15.88, +19.0
Sn Pb Pb Pb Sn Pb Sn Pb Sn, ×2, 15.84, +20.7
Sn Pb Pb Pb Sn Pb Pb Sn Sn, ×2, 15.72, +22.3
Sn Pb Sn Sn Sn Pb Pb Pb Pb, ×2, 15.97, +24.6
Sn Pb Pb Sn Pb Pb Pb Sn Sn, ×2, 15.71, +20.6
Sn Sn Pb Pb Pb Pb Pb Sn Sn, ×2, 15.51, +16.0
Sn Pb Pb Pb Pb Sn Sn Sn Pb, ×2, 15.82, +18.6
Sn Sn Sn Sn Pb Pb Pb Pb Pb, ×2, 15.76, +25.0
Pb Sn Sn Sn Pb Pb Sn Pb Pb, ×2, 15.99, +25.0
Pb Sn Pb Pb Pb Pb Sn Sn Sn, ×2, 15.83, +17.2
Pb Pb Sn Sn Pb Sn Pb Pb Sn, ×2, 15.81, +40.3
Pb Pb Pb Sn Pb Pb Sn Sn Sn, ×2, 15.92, +15.7
Sn Pb Sn Pb Pb Pb Sn Sn Pb, ×2, 15.96, +24.3
Sn Pb Pb Sn Pb Pb Sn Pb Sn, ×2, 15.79, +16.1
Sn Sn Pb Pb Pb Pb Sn Pb Sn, ×2, 15.76, +16.5
Sn Pb Pb Pb Sn Sn Sn Pb Pb, ×2, 15.87, +19.9
Sn Pb Pb Sn Sn Pb Pb Pb Sn, ×2, 15.77, +20.4
Pb Pb Pb Sn Sn Pb Sn Pb Sn, ×2, 15.93, +17.4
Sn Pb Sn Pb Sn Pb Sn Pb Pb, ×2, 15.97, +26.3
Pb Pb Pb Pb Sn Sn Sn Pb Sn, C2, ×1, 15.87, +30.7
Sn Pb Pb Sn Sn Pb Pb Sn Pb, ×2, 15.81, +11.1
Sn Pb Sn Pb Sn Pb Pb Pb Sn, ×2, 16.02, +35.9
Sn Pb Pb Sn Sn Pb Sn Pb Pb, ×2, 15.81, +10.4
Sn Pb Pb Pb Sn Sn Pb Pb Sn, ×2, 15.75, +27.1
Sn Sn Pb Pb Sn Pb Sn Pb Pb, C2, ×1, 15.74, +13.9
Pb Pb Sn Pb Sn Pb Sn Pb Sn, ×2, 16.16, +35.4
Pb Pb Pb Sn Sn Pb Sn Sn Pb, C2, ×1, 15.88, +6.2
Pb Pb Sn Sn Pb Sn Sn Pb Pb, ×2, 16.11, +36.2
Pb Pb Pb Pb Pb Sn Sn Sn Sn, ×2, 15.87, +28.0
Pb Sn Sn Sn Pb Pb Pb Pb Sn, ×2, 15.83, +29.9
Sn Pb Pb Pb Pb Sn Sn Pb Sn, ×2, 15.75, +26.0
Sn Pb Sn Pb Pb Pb Pb Sn Sn, ×2, 15.79, +33.2
Sn Pb Pb Pb Pb Sn Pb Sn Sn, ×2, 15.53, +24.6
Sn Sn Pb Pb Pb Pb Sn Sn Pb, ×2, 15.68, +12.2
Sn Pb Sn Sn Pb Sn Pb Pb Pb, ×2, 15.90, +31.3
Sn Pb Pb Sn Pb Pb Sn Sn Pb, ×2, 15.78, +10.1
Sn Pb Sn Pb Pb Pb Sn Pb Sn, ×2, 16.02, +31.9
Pb Pb Sn Pb Pb Pb Sn Sn Sn, ×2, 16.11, +30.9

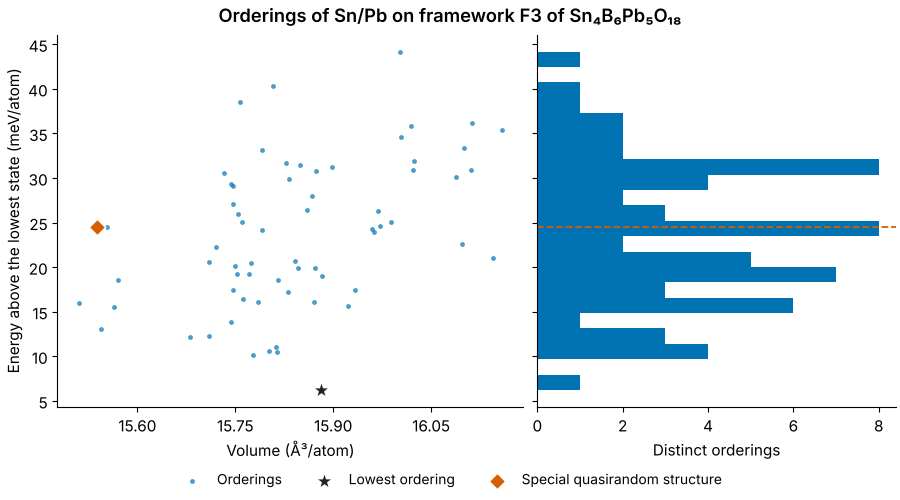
The 66 distinct orderings of Sn/Pb in the 33-atom cell of framework F3 lie from +6.2 to +44.2 meV/atom once relaxed. The special quasirandom structure lies at +24.5. The mean over all arrangements is +23.9.
